# Thermal conductivity of the lattice: BaZn3Au5, polymorph S248

The DFT runs are in VASP (r²SCAN+rVV10).

BaZn3Au5 is treated as an alloy, with no charges.

The phonons here are calculated in the learned interatomic potential that was used for the structure search.

Phonons carry heat in two ways. Each mode travels as a particle until it is scattered, which gives κ = Σ c·v·v·τ/V from its heat capacity c, group velocity v and lifetime τ. Where branches lie closer together than their widths, heat also passes between them like a wave. That second part, the coherence, comes from the terms of the Green–Kubo formula that join two different branches at one wave vector, each weighted by a Lorentzian of their difference in frequency with the sum of their widths. It is negligible in simple crystals, but its share grows with temperature, and it can dominate in large or soft cells. Both need the modes' widths, and so the cubic part of the energy.

## Polymorph S248

The structure (18 atoms in the primitive cell) is at rest in the potential, and its harmonic constants come from a supercell of 2232 atoms.

### How anharmonic it is

Six supercells were drawn at each temperature from the harmonic phonons' own distribution of displacements, with zero-point motion and without modes under 0.3 THz. The measure is the rms of the force that the harmonic constants miss, over the rms of the whole force. The test's supercell is smaller than the phonons', and has harmonic constants of its own. Perturbation theory is taken here to be rough where that passes 0.4.

| T (K) | All atoms | Zn | Ba | Au |
| --- | --- | --- | --- | --- |
| 100 | 0.196 | 0.195 | 0.146 | 0.201 |
| 300 | 0.334 | 0.321 | 0.260 | 0.348 |
| 600 | 0.460 | 0.442 | 0.329 | 0.480 |

### Third-order force constants

Each atom of the primitive cell was moved by ±0.03 Å along each axis, together with each atom within 5.94 Å of it, in a supercell of 126 atoms. That took 27,936 supercells. From the force F on a third atom, Φ = −[F(+,+) − F(+,−) − F(−,+) + F(−,−)]/(4h²), where h is the step. The constants were kept for the 16,812 ordered sets of three atoms, the first in the primitive cell, that all lie within that range of one another. They should not depend on the order of the three, and averaging over the orders changed them by 1.09%. They should also sum to zero over any one atom, since moving the whole crystal costs nothing. The cut-off breaks that rule slightly, and restoring it changed them by 0.86%.

### Widths

A mode decays into two others, or merges with one, at a rate given by the golden rule, and its width is that rate over 2π. The sum runs over a mesh of 378 wave vectors, of which 190 are distinct, with tetrahedra for the conservation of energy. Natural isotopes add a width that doesn't depend on temperature. Widths here are full widths in THz, and a lifetime is τ = 1/(2π × width). These are the optical modes at Γ. The rule fails for a mode that is wider than its frequency, and overstates the isotopes' width in a flat branch.

| Mode | THz | Width at 100 K | 300 K | 600 K | From isotopes | Lifetime at 300 K (ps) |
| --- | --- | --- | --- | --- | --- | --- |
| 4 | 1.05 | 0.0188 | 0.0610 | 0.1230 | 0.0000 | 2.61 |
| 5 | 1.08 | 0.0225 | 0.0729 | 0.1471 | 0.0000 | 2.18 |
| 6 | 1.17 | 0.0199 | 0.0645 | 0.1300 | 0.0000 | 2.47 |
| 7 | 1.24 | 0.0142 | 0.0464 | 0.0936 | 0.0000 | 3.43 |
| 8 | 1.35 | 0.0184 | 0.0606 | 0.1222 | 0.0000 | 2.63 |
| 9 | 1.37 | 0.0273 | 0.0903 | 0.1827 | 0.0000 | 1.76 |
| 10 | 1.49 | 0.0236 | 0.0788 | 0.1593 | 0.0000 | 2.02 |
| 11 | 1.55 | 0.0192 | 0.0640 | 0.1294 | 0.0000 | 2.49 |
| 12 | 1.61 | 0.0234 | 0.0765 | 0.1544 | 0.0000 | 2.08 |
| 13 | 1.69 | 0.0258 | 0.0840 | 0.1694 | 0.0000 | 1.89 |
| 14 | 1.74 | 0.0322 | 0.1039 | 0.2093 | 0.0000 | 1.53 |
| 15 | 1.83 | 0.0225 | 0.0740 | 0.1495 | 0.0001 | 2.15 |
| 16 | 1.94 | 0.0221 | 0.0728 | 0.1470 | 0.0001 | 2.18 |
| 17 | 2.04 | 0.0383 | 0.1245 | 0.2512 | 0.0001 | 1.28 |
| 18 | 2.06 | 0.0349 | 0.1131 | 0.2281 | 0.0001 | 1.41 |
| 19 | 2.14 | 0.0268 | 0.0853 | 0.1716 | 0.0001 | 1.86 |
| 20 | 2.24 | 0.0334 | 0.1064 | 0.2142 | 0.0001 | 1.49 |
| 21 | 2.27 | 0.0427 | 0.1353 | 0.2722 | 0.0003 | 1.17 |
| 22 | 2.31 | 0.0431 | 0.1366 | 0.2750 | 0.0004 | 1.16 |
| 23 | 2.39 | 0.0374 | 0.1192 | 0.2401 | 0.0002 | 1.33 |
| 24 | 2.50 | 0.0389 | 0.1212 | 0.2433 | 0.0013 | 1.30 |
| 25 | 2.61 | 0.0523 | 0.1655 | 0.3331 | 0.0003 | 0.959 |
| 26 | 2.65 | 0.0493 | 0.1544 | 0.3103 | 0.0008 | 1.03 |
| 27 | 2.71 | 0.0540 | 0.1686 | 0.3388 | 0.0004 | 0.942 |
| 28 | 2.82 | 0.0418 | 0.1307 | 0.2628 | 0.0010 | 1.21 |
| 29 | 2.91 | 0.0485 | 0.1517 | 0.3049 | 0.0005 | 1.05 |
| 30 | 3.03 | 0.0512 | 0.1583 | 0.3179 | 0.0007 | 1.00 |
| 31 | 3.10 | 0.0572 | 0.1777 | 0.3570 | 0.0007 | 0.892 |
| 32 | 3.18 | 0.0727 | 0.2216 | 0.4441 | 0.0023 | 0.711 |
| 33 | 3.27 | 0.0775 | 0.2387 | 0.4791 | 0.0025 | 0.660 |
| 34 | 3.41 | 0.0677 | 0.2048 | 0.4101 | 0.0023 | 0.769 |
| 35 | 3.49 | 0.0697 | 0.2118 | 0.4243 | 0.0041 | 0.737 |
| 36 | 3.57 | 0.0835 | 0.2629 | 0.5287 | 0.0088 | 0.586 |
| 37 | 3.71 | 0.0920 | 0.2796 | 0.5604 | 0.0037 | 0.562 |
| 38 | 3.86 | 0.0796 | 0.2427 | 0.4865 | 0.0099 | 0.630 |
| 39 | 3.96 | 0.0908 | 0.2777 | 0.5568 | 0.0041 | 0.565 |
| 40 | 4.13 | 0.0869 | 0.2585 | 0.5168 | 0.0055 | 0.603 |
| 41 | 4.21 | 0.1002 | 0.3003 | 0.6010 | 0.0093 | 0.514 |
| 42 | 4.39 | 0.0763 | 0.2262 | 0.4522 | 0.0103 | 0.673 |
| 43 | 4.48 | 0.1039 | 0.3005 | 0.5989 | 0.0194 | 0.498 |
| 44 | 4.57 | 0.1036 | 0.3061 | 0.6115 | 0.0017 | 0.517 |
| 45 | 4.77 | 0.0908 | 0.2711 | 0.5424 | 0.0189 | 0.549 |
| 46 | 5.11 | 0.1073 | 0.3084 | 0.6145 | 0.0343 | 0.464 |
| 47 | 5.24 | 0.1084 | 0.3041 | 0.6042 | 0.0000 | 0.523 |
| 48 | 5.43 | 0.0861 | 0.2441 | 0.4855 | 0.0026 | 0.645 |
| 49 | 5.58 | 0.1215 | 0.3485 | 0.6943 | 0.0301 | 0.420 |
| 50 | 5.58 | 0.1259 | 0.3605 | 0.7180 | 0.0266 | 0.411 |
| 51 | 6.03 | 0.1489 | 0.4026 | 0.7965 | 0.0000 | 0.395 |
| 52 | 6.30 | 0.1170 | 0.3181 | 0.6298 | 0.0136 | 0.480 |
| 53 | 7.00 | 0.1386 | 0.3630 | 0.7154 | 0.2742 | 0.250 |
| 54 | 7.15 | 0.1294 | 0.3334 | 0.6558 | 0.2231 | 0.286 |

Over the whole mesh at 300 K, with the branches numbered by frequency and the means weighted by heat capacity:

| Branch | Mean THz | Heat capacity (kJ/(m³ K)) | Mean speed (km/s) | Mean width (THz) | Particle conductivity (mW/(m K)) |
| --- | --- | --- | --- | --- | --- |
| 1 | 0.63 | 38.4 | 0.647 | 0.0458 | 52.6 |
| 2 | 0.78 | 38.4 | 0.661 | 0.0428 | 76.4 |
| 3 | 0.93 | 38.3 | 0.632 | 0.0480 | 65.1 |
| 4 | 1.05 | 38.4 | 0.487 | 0.0530 | 17.6 |
| 5 | 1.15 | 38.4 | 0.392 | 0.0572 | 8.1 |
| 6 | 1.24 | 38.4 | 0.339 | 0.0587 | 5.9 |
| 7 | 1.32 | 38.4 | 0.275 | 0.0613 | 4.0 |
| 8 | 1.38 | 38.4 | 0.274 | 0.0658 | 3.7 |
| 9 | 1.44 | 38.3 | 0.285 | 0.0690 | 3.2 |
| 10 | 1.51 | 38.3 | 0.307 | 0.0735 | 4.0 |
| 11 | 1.58 | 38.3 | 0.230 | 0.0769 | 1.8 |
| 12 | 1.65 | 38.3 | 0.244 | 0.0799 | 1.9 |
| 13 | 1.70 | 38.3 | 0.223 | 0.0811 | 1.6 |
| 14 | 1.77 | 38.3 | 0.271 | 0.0829 | 2.5 |
| 15 | 1.85 | 38.2 | 0.229 | 0.0914 | 1.5 |
| 16 | 1.91 | 38.2 | 0.266 | 0.1004 | 2.1 |
| 17 | 1.99 | 38.2 | 0.263 | 0.1006 | 1.8 |
| 18 | 2.06 | 38.2 | 0.216 | 0.1045 | 1.2 |
| 19 | 2.13 | 38.1 | 0.207 | 0.1086 | 1.0 |
| 20 | 2.20 | 38.1 | 0.215 | 0.1084 | 1.0 |
| 21 | 2.26 | 38.1 | 0.210 | 0.1089 | 1.0 |
| 22 | 2.34 | 38.1 | 0.193 | 0.1170 | 0.8 |
| 23 | 2.40 | 38.0 | 0.198 | 0.1370 | 0.7 |
| 24 | 2.49 | 38.0 | 0.216 | 0.1203 | 1.0 |
| 25 | 2.57 | 38.0 | 0.252 | 0.1345 | 1.3 |
| 26 | 2.64 | 37.9 | 0.208 | 0.1419 | 0.8 |
| 27 | 2.73 | 37.9 | 0.231 | 0.1485 | 0.9 |
| 28 | 2.83 | 37.9 | 0.223 | 0.1537 | 0.9 |
| 29 | 2.91 | 37.8 | 0.215 | 0.1636 | 0.7 |
| 30 | 2.98 | 37.8 | 0.233 | 0.1634 | 0.8 |
| 31 | 3.08 | 37.7 | 0.273 | 0.1783 | 1.1 |
| 32 | 3.21 | 37.7 | 0.234 | 0.2189 | 0.6 |
| 33 | 3.29 | 37.6 | 0.253 | 0.2458 | 0.6 |
| 34 | 3.41 | 37.6 | 0.220 | 0.2355 | 0.5 |
| 35 | 3.52 | 37.5 | 0.241 | 0.2175 | 0.7 |
| 36 | 3.63 | 37.4 | 0.286 | 0.2107 | 1.0 |
| 37 | 3.77 | 37.4 | 0.296 | 0.2549 | 0.8 |
| 38 | 3.89 | 37.3 | 0.239 | 0.2430 | 0.6 |
| 39 | 4.04 | 37.2 | 0.258 | 0.2650 | 0.6 |
| 40 | 4.13 | 37.1 | 0.192 | 0.2843 | 0.3 |
| 41 | 4.23 | 37.1 | 0.199 | 0.2757 | 0.3 |
| 42 | 4.36 | 37.0 | 0.233 | 0.2820 | 0.5 |
| 43 | 4.49 | 36.9 | 0.159 | 0.3024 | 0.2 |
| 44 | 4.61 | 36.8 | 0.131 | 0.3148 | 0.1 |
| 45 | 4.72 | 36.7 | 0.167 | 0.2989 | 0.2 |
| 46 | 5.06 | 36.5 | 0.208 | 0.2890 | 0.4 |
| 47 | 5.17 | 36.4 | 0.237 | 0.2937 | 0.5 |
| 48 | 5.33 | 36.3 | 0.193 | 0.3299 | 0.3 |
| 49 | 5.56 | 36.1 | 0.203 | 0.3773 | 0.3 |
| 50 | 5.65 | 36.0 | 0.207 | 0.3816 | 0.3 |
| 51 | 5.96 | 35.7 | 0.152 | 0.4642 | 0.1 |
| 52 | 6.18 | 35.5 | 0.264 | 0.3596 | 0.5 |
| 53 | 7.02 | 34.7 | 0.086 | 0.5974 | 0.0 |
| 54 | 7.15 | 34.6 | 0.088 | 0.5936 | 0.0 |

The heat capacity comes to 2.03 MJ/(m³ K), and the last column to 0.276 W/(m K). The mean mode moves at 0.26 km/s and has a width of 0.19 THz, against a mean spacing between branches of 7.18/54 = 0.13 THz. Weighted by the particle conductivity, the median speed is 1.28 km/s, the median lifetime 7.1 ps and the median mean free path 9.8 nm.

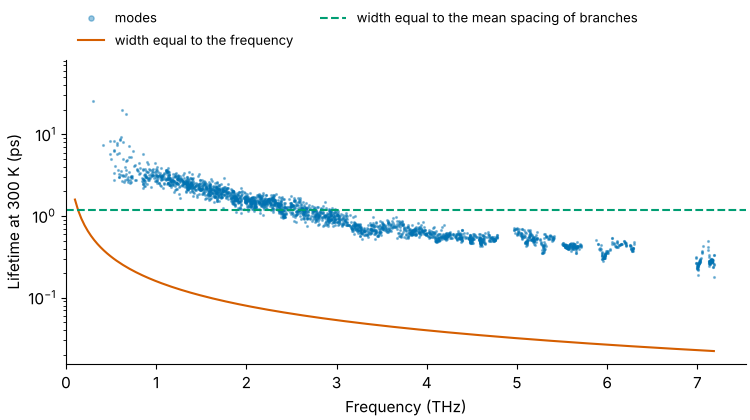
The lifetimes at 300 K of 2,500 modes of S248, picked at random from the mesh's distinct wave vectors. Modes below the dashed line overlap their neighbours, as do some above it where branches crowd. Below the solid line a mode would hardly oscillate, and none of those drawn lies there.

### The conductivity

Conductivities are in W/(m K). x, y and z are the Cartesian axes in which the conventional cell's unit vectors are a = (1.000, 0.000, 0.000), b = (0.067, 0.998, 0.000), c = (0.137, 0.153, 0.979).

| T (K) | xx | yy | zz | yz | xz | xy | Mean as particles | Mean between branches | Mean in total | Width ÷ frequency, capped at 100%, mean by heat capacity |
| --- | --- | --- | --- | --- | --- | --- | --- | --- | --- | --- |
| 50 | 2.150 | 2.261 | 1.811 | −0.132 | −0.025 | 0.142 | 2.028 | 0.046 | 2.074 | 0.8% |
| 100 | 1.023 | 1.072 | 0.862 | −0.063 | 0.001 | 0.060 | 0.874 | 0.111 | 0.986 | 1.8% |
| 150 | 0.735 | 0.773 | 0.626 | −0.045 | 0.007 | 0.036 | 0.564 | 0.148 | 0.712 | 2.7% |
| 200 | 0.604 | 0.639 | 0.521 | −0.037 | 0.008 | 0.025 | 0.418 | 0.170 | 0.588 | 3.7% |
| 300 | 0.479 | 0.513 | 0.424 | −0.028 | 0.009 | 0.014 | 0.276 | 0.196 | 0.472 | 5.5% |
| 400 | 0.419 | 0.454 | 0.378 | −0.023 | 0.009 | 0.008 | 0.207 | 0.210 | 0.417 | 7.4% |
| 500 | 0.382 | 0.419 | 0.352 | −0.020 | 0.008 | 0.005 | 0.165 | 0.219 | 0.384 | 9.2% |
| 600 | 0.358 | 0.396 | 0.334 | −0.018 | 0.007 | 0.003 | 0.138 | 0.225 | 0.362 | 11.1% |
| 750 | 0.332 | 0.372 | 0.316 | −0.015 | 0.006 | 0.000 | 0.110 | 0.230 | 0.340 | 13.9% |
| 900 | 0.314 | 0.355 | 0.304 | −0.013 | 0.005 | −0.001 | 0.092 | 0.233 | 0.324 | 16.6% |

At 300 K the principal values are 0.413, 0.479 and 0.524, and the terms between branches give 41% of the mean. From 300 to 600 K the mean goes as T to the power −0.38, where particles with a classical heat capacity would give −1. The value at 50 K hangs on few modes, and is the least sure.

With the heat capacity C, the mean conductivity gives the diffusivity κ/C, which sets how fast a change of temperature spreads, and the effusivity √(κC), which sets how much heat a surface takes up.

| T (K) | κ (W/(m K)) | C (MJ/(m³ K)) | Diffusivity (mm²/s) | Effusivity (W √s/(m² K)) |
| --- | --- | --- | --- | --- |
| 100 | 0.986 | 1.69 | 0.582 | 1290 |
| 300 | 0.472 | 2.03 | 0.233 | 980 |
| 600 | 0.362 | 2.07 | 0.175 | 870 |

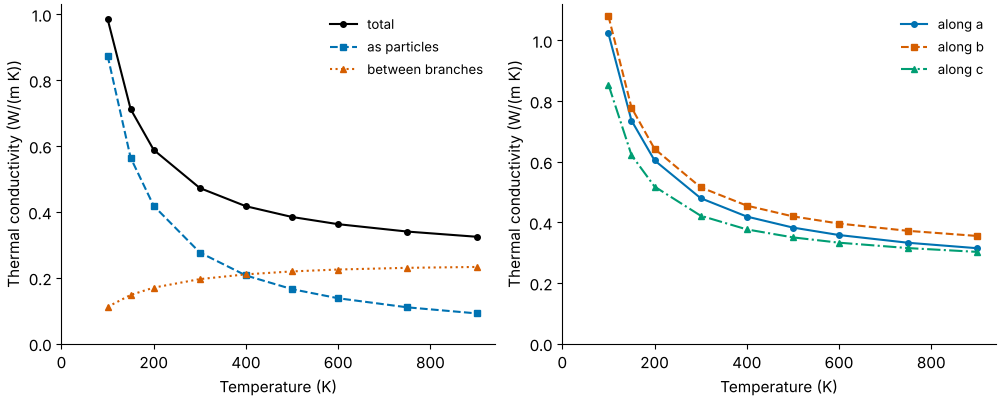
The lattice's thermal conductivity of S248, from the first run (on a mesh, with Lorentzian lines), as the mean over directions with its two parts (left), and in total along the conventional cell's axes (right).

### Which phonons carry it

| Frequency (THz) | Particle conductivity at 300 K (mW/(m K)) |
| --- | --- |
| 0.00 to 0.36 | 39.2 |
| 0.36 to 0.72 | 106.4 |
| 0.72 to 1.08 | 64.3 |
| 1.08 to 1.44 | 25.2 |
| 1.44 to 1.80 | 13.2 |
| 1.80 to 2.16 | 7.8 |
| 2.16 to 2.51 | 4.6 |
| 2.51 to 2.87 | 3.8 |
| 2.87 to 3.23 | 3.0 |
| 3.23 to 3.59 | 2.1 |
| 3.59 to 3.95 | 2.2 |
| 3.95 to 4.31 | 1.5 |
| 4.31 to 4.67 | 0.8 |
| 4.67 to 5.03 | 0.4 |
| 5.03 to 5.39 | 1.0 |
| 5.39 to 5.75 | 0.6 |
| 5.75 to 6.11 | 0.2 |
| 6.11 to 6.47 | 0.4 |
| 6.47 to 6.83 | 0.0 |
| 6.83 to 7.18 | 0.1 |

| Mean free path up to (nm) | Share of the particle conductivity |
| --- | --- |
| 0.12 | 0.7% |
| 0.24 | 3.1% |
| 0.48 | 8.4% |
| 0.96 | 15.0% |
| 1.9 | 25.1% |
| 3.9 | 35.4% |
| 7.7 | 45.2% |
| 15 | 58.5% |
| 31 | 76.9% |

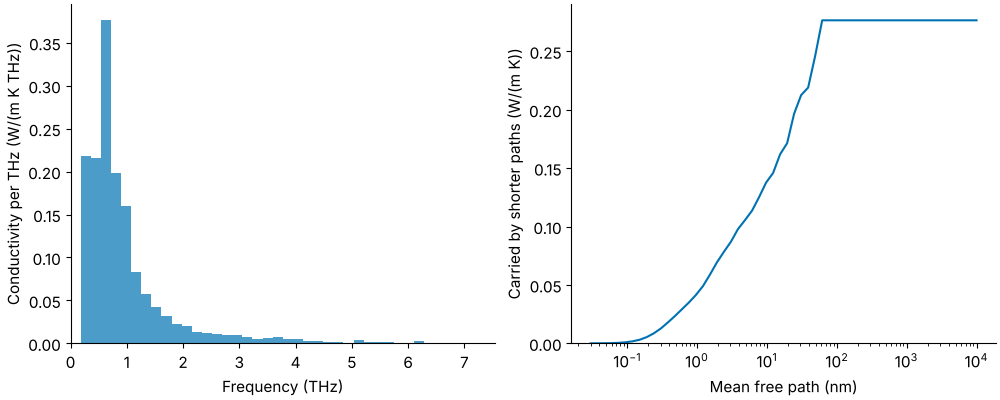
Which phonons of S248 carry the particle part of the conductivity at 300 K, by frequency (left) and accumulated over mean free path (right). Half of it comes from under 0.7 THz, and half from paths shorter than 9.8 nm.

Walls a distance L apart add a rate of about v/L to each mode. This is the mean conductivity with them, taking the terms between branches as unchanged, beside that of an isotopically pure crystal.

| T (K) | Large crystal | L = 10 nm | L = 30 nm | L = 100 nm | L = 1,000 nm | No isotopes |
| --- | --- | --- | --- | --- | --- | --- |
| 100 | 0.986 | 0.411 | 0.558 | 0.731 | 0.939 | 0.989 |
| 300 | 0.472 | 0.344 | 0.392 | 0.435 | 0.467 | 0.473 |
| 600 | 0.362 | 0.314 | 0.336 | 0.352 | 0.361 | 0.363 |

### Convergence

At 300 K, as means over directions in W/(m K):

| Run | Wave vectors | Range of the constants (Å) | As particles | Between branches | Total |
| --- | --- | --- | --- | --- | --- |
| Main | 378 | 5.94 | 0.276 | 0.196 | 0.472 |
| Coarser mesh | 168 | 5.94 | 0.246 | 0.197 | 0.443 |
| Coarser mesh and shorter range | 168 | 4.87 | 0.258 | 0.196 | 0.454 |

The bar below also uses the test against r²SCAN+rVV10 that was made for the thermal expansion, in which the potential's harmonic forces were 1.00 times DFT's, and its anharmonic ones 0.99 times.

The runs' differences give an error bar on the mean at 300 K. Where the finer mesh gives more, what a mesh misses is taken to go as its spacing. The particle part goes as the harmonic constants to the power 3.5, over the square of the cubic ones, and the coherence roughly as the root of the harmonic ones. Scaling each set to match DFT's forces gives the last two rows.

| Source | Arithmetic | Change (W/(m K)) |
| --- | --- | --- |
| Mesh, carried on to an endless one | (0.472 − 0.443)/(∛(378/168) − 1) | 0.093 |
| Range of the constants | 0.454 − 0.443 | 0.011 |
| The potential against DFT, in the particle part | 0.276 × (0.99²/1.00^3.5 − 1) | −0.005 |
| The potential against DFT, in the coherence | 0.196 × (1/√1.00 − 1) | 0.000 |

The root of the sum of their squares is 0.094 W/(m K).

A finite mesh misses the longest sound waves, and relaxation times treat collisions that keep the crystal momentum as if they resisted the flow. Both tend to make the value too low, and leaving out four-phonon scattering and defects makes it too high.

## The polymorph's values

At 300 K the mean is 0.47 ± 0.09 W/(m K). That bar is the mean's alone, and covers the mesh and the range of the third-order constants, and the potential's difference from DFT. It doesn't cover the harmonic supercell's size, four-phonon scattering, the shift of frequencies with temperature or defects, which may matter more.

At 300 K S248 conducts 0.479, 0.515 and 0.422 W/(m K) along its conventional axes a, b and c. Half of its particle part comes from mean free paths under 9.8 nm, and grains of 30 nm would bring the mean down to 0.392 W/(m K).

This is the lattice's part alone. If it is a metal, as in the DFT that relaxed it, the electrons carry heat too and scatter the phonons, and both are left out. In S248 46% of the rms force at 600 K isn't harmonic, so its values at that temperature and above are rough. The values are for a perfect crystal, and assume that the phase survives at each temperature.


